# Growing a film: the amorphous limit and substrates: BaEuZnBr6, polymorph S267

The nominal charges in BaEuZnBr6 are Ba +2, Eu +2, Zn +2 and Br -1.

Five copies of S1, of 108 atoms each, were melted in the learned potential at 1600 K, which is superheated and no melting point, and held there for 8 ps. Each liquid was relaxed as it stood, and also cooled from 1200 to 320 K at 27.5 K/ps and then relaxed.

To melt it, the crystal was expanded and heated in steps. The slowest element's mean square displacement in each step, as the median of the five, and then in each held liquid over its second half:
```
1200 K  1.08 Å²
1600 K  4.70 Å²
in the liquids: 6.7 10.9 6.6 7.1 6.4 Å²
```

Energies in meV/atom at 0 K. Strongest Bragg peak (S1 has 0.91; above 0.5 not counted as a glass). Share of the nominal anions bonded to another one.
```
melt  quench   E - E(S1)  V/V(S1)  Bragg peak  paired anions
   1  at once      +70.2     1.06        0.18           0.00
   2  at once      +69.7     1.06        0.14           0.00
   3  at once      +68.1     1.08        0.14           0.00
   4  at once      +57.9     1.03        0.22           0.00
   5  at once      +73.0     1.06        0.14           0.00
   1  cooled       +57.8     1.04        0.12           0.00
   2  cooled       +65.5     1.06        0.16           0.00
   3  cooled       +61.9     1.04        0.13           0.00
   4  cooled       +62.9     1.05        0.13           0.00
   5  cooled       +53.5     1.04        0.13           0.00
at once: 5 glasses, lowest +57.9, mean +67.8, standard deviation 5.8
cooled: 5 glasses, lowest +53.5, mean +60.3, standard deviation 4.7
```

The samples are small and were cooled in picoseconds, so a real amorphous film would lie lower, and the limit is an upper bound. The standard deviation is between melts, and leaves out the error of the potential. Only lattices were compared, with nothing calculated of the interface or of reactions at it. Matches in large cells often arise by chance.

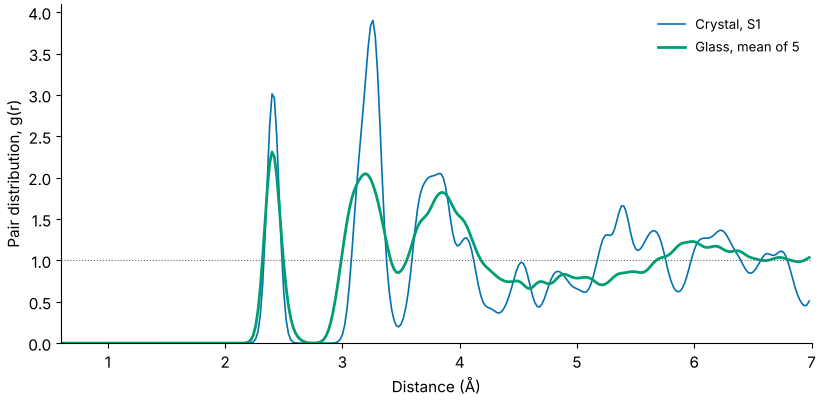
The pair distribution of all atoms in S1 and in the cooled glasses, broadened by 0.05 Å.

Each close polymorph's matches follow. Planes are indexed in the conventional cell on the first line, and a positive strain stretches the film.

```
S267: P1, a b c 7.550 7.598 10.807, angles 79.0 76.0 89.1, from DFT
substrate  face        film plane  cells, film:substrate  area (Å²)  film's strains (%)
LaAlO3     (0 1 -1 2)  (0 0 1)                       1:2       57.2  +0.62 -0.93
CaF2       (0 0 1)     (0 0 1)                       1:4       58.6  +1.94 +0.22
Si         (0 0 1)     (0 0 1)                       1:4       59.1  +2.35 +0.62
GaP        (0 0 1)     (0 0 1)                       1:4       59.2  +2.43 +0.70
NdGaO3     (1 0 1)     (0 0 1)                       1:1       59.6  +2.78 +1.12
Au         (1 1 1)     (1 0 1)                      1:12       87.5  +1.60 -0.84
substrates that match: 9 of 29, the first 6 shown
```

```
F1: P-1, a b c 10.536 10.630 11.913, angles 77.0 64.4 89.9, from DFT, at this ordering's positions with shared sites taken as one
substrate  face        film plane  cells, film:substrate  area (Å²)  film's strains (%)
KBr        (0 0 1)     (0 0 1)                       1:5      106.8  -1.89 -2.78
CdTe       (0 0 1)     (0 0 1)                       1:5      106.4  -2.10 -2.98
MgO        (0 0 1)     (0 0 1)                      1:13      113.9  +1.32 +0.40
LaAlO3     (0 1 -1 2)  (0 0 1)                       1:4      114.4  +1.42 +0.67
CaF2       (0 0 1)     (0 0 1)                       1:8      117.2  +2.75 +1.83
substrates that match: 5 of 29
```

```
S269: P1, a b c 7.506 7.608 10.830, angles 76.6 81.0 89.3, from DFT
substrate  face        film plane  cells, film:substrate  area (Å²)  film's strains (%)
LaAlO3     (0 1 -1 2)  (0 0 1)                       1:2       57.2  +0.92 -0.79
CaF2       (0 0 1)     (0 0 1)                       1:4       58.6  +2.22 +0.38
Si         (0 0 1)     (0 0 1)                       1:4       59.1  +2.63 +0.78
GaP        (0 0 1)     (0 0 1)                       1:4       59.2  +2.72 +0.87
Pt         (1 1 1)     (0 1 0)                      1:12       80.2  +2.89 -2.92
BaF2       (1 1 0)     (1 0 -1)                      1:4      107.5  +2.69 -0.76
substrates that match: 8 of 29, the first 6 shown
```

```
F2: P1, a b c 7.470 7.539 20.792, angles 89.1 85.2 89.4, from DFT, at this ordering's positions with shared sites taken as one
substrate  face        film plane  cells, film:substrate  area (Å²)  film's strains (%)
LaAlO3     (0 1 -1 2)  (0 0 1)                       1:2       57.2  +1.42 +0.11
CaF2       (0 0 1)     (0 0 1)                       1:4       58.6  +2.74 +1.28
Au         (1 1 1)     (0 0 1)                      2:15      109.3  +0.08 -2.99
MgO        (0 0 1)     (0 0 1)                      2:13      113.9  +1.30 -0.14
Pt         (1 1 1)     (0 0 1)                      2:17      113.6  +2.85 -1.92
substrates that match: 5 of 29
```

```
F3: Cm, a b c 10.567 10.656 20.728, angles 90.0 96.8 90.0, from DFT, at this ordering's positions with shared sites taken as one
substrate  face        film plane  cells, film:substrate  area (Å²)  film's strains (%)
LaAlO3     (0 1 -1 2)  (0 0 1)                       1:2       57.2  +1.11 +0.44
CaF2       (0 0 1)     (0 0 1)                       1:4       58.6  +2.44 +1.59
Si         (0 0 1)     (0 0 1)                       1:4       59.1  +2.86 +2.00
GaP        (0 0 1)     (0 0 1)                       1:4       59.2  +2.94 +2.09
MgO        (0 0 1)     (0 0 1)                      2:13      113.9  +1.01 +0.17
substrates that match: 5 of 29
```

```
S268: P1, a b c 7.471 7.529 31.189, angles 88.9 86.5 89.2, from DFT
substrate  face        film plane  cells, film:substrate  area (Å²)  film's strains (%)
LaAlO3     (0 1 -1 2)  (0 0 1)                       1:2       57.2  +1.59 +0.06
CaF2       (0 0 1)     (0 0 1)                       1:4       58.6  +2.92 +1.22
MgO        (0 0 1)     (0 0 1)                      2:13      113.9  +1.47 -0.20
Pt         (1 1 1)     (0 0 1)                      2:17      113.6  +2.90 -1.85
substrates that match: 4 of 29
```

```
S272: P1, a b c 7.444 7.544 21.243, angles 80.6 84.5 89.7, from DFT
substrate  face        film plane  cells, film:substrate  area (Å²)  film's strains (%)
LaAlO3     (0 1 -1 2)  (0 0 1)                       1:2       57.2  +1.60 +0.21
CaF2       (0 0 1)     (0 0 1)                       1:4       58.6  +2.88 +1.42
Au         (1 1 1)     (0 0 1)                      2:15      109.3  -0.05 -2.59
MgO        (0 0 1)     (0 0 1)                      2:13      113.9  +1.44 -0.00
Pt         (1 1 1)     (0 0 1)                      2:17      113.6  +2.98 -1.77
substrates that match: 5 of 29
```

```
S271: P1, a b c 7.462 7.523 20.920, angles 89.1 85.3 89.6, from DFT
substrate  face        film plane  cells, film:substrate  area (Å²)  film's strains (%)
LaAlO3     (0 1 -1 2)  (0 0 1)                       1:2       57.2  +1.42 +0.43
CaF2       (0 0 1)     (0 0 1)                       1:4       58.6  +2.72 +1.62
Au         (1 1 1)     (0 0 1)                      2:15      109.3  +0.24 -2.83
KBr        (0 0 1)     (0 0 1)                       2:5      106.8  -1.92 -2.98
MgO        (0 0 1)     (0 0 1)                      2:13      113.9  +1.28 +0.19
substrates that match: 5 of 29
```

Those substrates' conventional cells, in Å, as relaxed in r²SCAN+rVV10:
```
LaAlO3   R-3c      5.351 5.351 13.075
CaF2     Fm-3m     5.413 5.413 5.413
Si       Fd-3m     5.434 5.434 5.434
GaP      F-43m     5.439 5.439 5.439
NdGaO3   Pnma      5.504 7.711 5.429
Au       Fm-3m     4.103 4.103 4.103
KBr      Fm-3m     6.537 6.537 6.537
CdTe     F-43m     6.523 6.523 6.523
MgO      Fm-3m     4.187 4.187 4.187
Pt       Fm-3m     3.929 3.929 3.929
BaF2     Fm-3m     6.166 6.166 6.166
```
